# Inelastic neutron scattering: K6CaPbSe4O12F2, polymorph F3

The nominal charges in K6CaPbSe4O12F2 are K +1, Ca +2, Pb +2, Se +4, O -2 and F -1.

The phonons here are calculated in the learned interatomic potential that was used for the structure search.

A neutron that creates a phonon loses that phonon's energy, so the scattering at each momentum transfer Q maps the spectrum. For one mode of angular frequency ω and eigenvector e, the strength is |Σ b·exp(−Q·U·Q/2)·(Q·e)/√m|²·(n + 1)·ħ/(2ω). Σ runs over the primitive cell's N atoms, b is the natural element's coherent scattering length in pymatgen's table, U the atom's mean square displacement, m its mass and n the mode's occupation. The dynamical matrix is taken at Q with the atoms' positions in its phases, so e already holds the phase factor through which the atoms interfere. S(Q, E) is the sum of the strengths in an energy bin, averaged over the directions of Q, and divided by N and by the bin's width. Modes under 0.1 THz are left out.

Polymorph F3 is an ensemble of orderings. This covers ordering F3-1 (P1, 26 atoms) and ordering F3-9 (P-1, 52 atoms), which stand for 89% and 11% of its weight at 300 K, each for itself and for any uncalculated orderings that are assigned to it.

## Ordering F3-1

The phonons are the learned potential's, from a supercell of 2626 atoms. In each of 40 shells of Q, 0.25 1/Å thick, 100 vectors were drawn at random. The table gives S(Q, E) in thousandths of fm² per meV and atom, averaged over ranges of Q in 1/Å. Empty rows are skipped. Below the optical modes the scattering comes from few of the vectors, and is the least sure. Warming fills the low modes, but its thermal factor also weakens every one-phonon line, so the warm spectrum can lie under the cold one at high energies.

| Energy (meV) | 20 K, Q 0 to 2 | 20 K, Q 2 to 4 | 20 K, Q 4 to 6 | 20 K, Q 6 to 8 | 20 K, Q 8 to 10 | 300 K, Q 2 to 10 |
| --- | --- | --- | --- | --- | --- | --- |
| 0.0 to 2.6 | 1.0 | 8.8 | 25.4 | 14.2 | 53.0 | 131.5 |
| 2.6 to 5.2 | 3.0 | 32.7 | 97.3 | 143.2 | 214.2 | 368.0 |
| 5.2 to 7.8 | 5.5 | 52.8 | 152.2 | 246.4 | 359.6 | 419.5 |
| 7.8 to 10.3 | 6.5 | 52.6 | 152.2 | 238.6 | 368.0 | 307.2 |
| 10.3 to 12.9 | 6.6 | 49.0 | 138.5 | 213.8 | 332.4 | 229.8 |
| 12.9 to 15.5 | 5.9 | 44.0 | 118.0 | 189.4 | 282.8 | 167.4 |
| 15.5 to 18.1 | 5.2 | 37.8 | 102.6 | 168.1 | 241.9 | 130.6 |
| 18.1 to 20.7 | 4.3 | 32.9 | 81.0 | 136.9 | 192.5 | 96.1 |
| 20.7 to 23.3 | 3.8 | 26.2 | 67.8 | 114.5 | 164.0 | 74.3 |
| 23.3 to 25.8 | 2.6 | 17.7 | 44.7 | 76.8 | 112.7 | 46.7 |
| 25.8 to 28.4 | 1.7 | 11.4 | 28.0 | 51.4 | 72.1 | 30.1 |
| 28.4 to 31.0 | 0.8 | 5.2 | 12.3 | 21.9 | 32.8 | 13.2 |
| 31.0 to 33.6 | 0.4 | 2.5 | 7.0 | 11.8 | 17.2 | 6.6 |
| 33.6 to 36.2 | 0.2 | 1.2 | 4.0 | 6.8 | 10.5 | 3.9 |
| 36.2 to 38.8 | 0.2 | 1.0 | 1.9 | 4.4 | 5.3 | 2.2 |
| 38.8 to 41.3 | 0.4 | 2.6 | 6.1 | 10.7 | 13.7 | 6.1 |
| 41.3 to 43.9 | 0.8 | 5.1 | 12.8 | 21.4 | 30.7 | 9.2 |
| 43.9 to 46.5 | 2.1 | 10.4 | 29.8 | 49.2 | 68.5 | 21.4 |
| 46.5 to 49.1 | 2.3 | 13.5 | 32.8 | 58.1 | 77.3 | 23.6 |
| 49.1 to 51.7 | 0.7 | 3.3 | 9.1 | 16.8 | 21.9 | 6.6 |
| 51.7 to 54.3 | 0.1 | 0.9 | 2.2 | 3.4 | 4.9 | 1.4 |
| 54.3 to 56.8 | 0.8 | 5.3 | 13.5 | 23.5 | 35.1 | 9.8 |
| 56.8 to 59.4 | 0.8 | 5.4 | 13.0 | 22.8 | 33.4 | 9.4 |
| 59.4 to 62.0 | 0.0 | 0.0 | 0.1 | 0.1 | 0.1 | 0.0 |
| 85.3 to 87.8 | 0.3 | 2.5 | 5.4 | 10.5 | 13.3 | 4.4 |
| 87.8 to 90.4 | 0.2 | 2.1 | 4.6 | 7.9 | 10.9 | 3.5 |
| 90.4 to 93.0 | 0.0 | 0.3 | 0.5 | 1.1 | 1.5 | 0.4 |
| 93.0 to 95.6 | 0.4 | 2.6 | 5.5 | 10.9 | 14.3 | 4.4 |
| 95.6 to 98.2 | 0.7 | 5.2 | 10.7 | 20.7 | 27.0 | 8.2 |
| 98.2 to 100.8 | 0.3 | 2.7 | 5.3 | 11.1 | 15.7 | 4.4 |
| 100.8 to 103.4 | 0.2 | 1.4 | 3.3 | 6.2 | 8.4 | 2.4 |
| 103.4 to 105.9 | 0.8 | 3.4 | 7.6 | 15.9 | 20.9 | 5.8 |
| 105.9 to 108.5 | 0.7 | 3.3 | 7.4 | 15.0 | 19.6 | 5.7 |
| 108.5 to 111.1 | 0.0 | 0.2 | 0.5 | 1.1 | 1.2 | 0.4 |

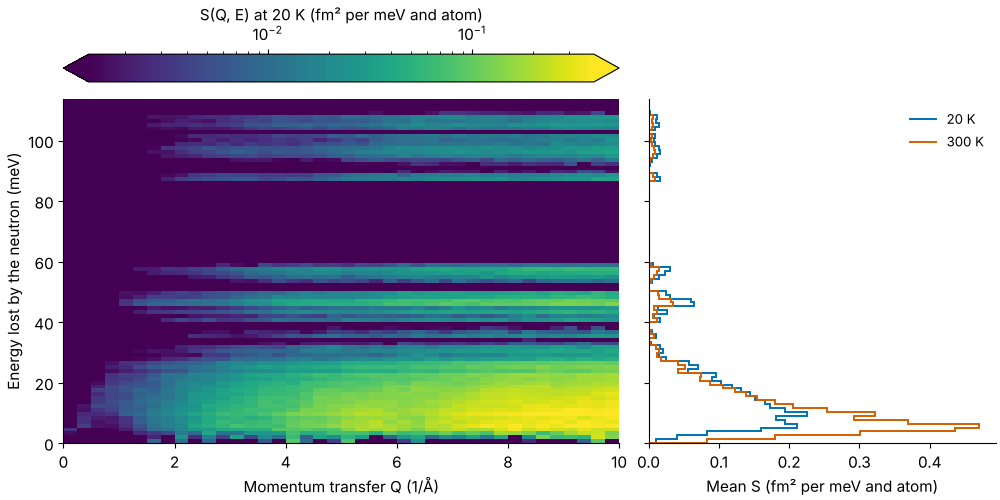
The coherent one-phonon scattering by a powder of ordering F3-1 at 20 K (left, on a logarithmic scale), and its mean over Q from 2 to 10 1/Å at two temperatures (right). The speckle comes from sampling 100 vectors in each shell of Q.

These are the peaks of the mean spectrum at 20 K. A peak is a bin, 1.29 meV wide, that stands over three combined standard errors above the dip between it and any higher one. The search starts after the first bin that lies wholly above 0.1 THz, and at most the ten highest are listed.

| Energy (meV) | THz | S (fm² per meV and atom) | Standard error of S over ten batches of directions |
| --- | --- | --- | --- |
| 5.8 | 1.41 | 0.2111 | ±0.0043 |
| 9.7 | 2.34 | 0.2247 | ±0.0034 |
| 25.2 | 6.09 | 0.0700 | ±0.0012 |
| 30.4 | 7.34 | 0.0207 | ±0.0007 |
| 40.7 | 9.84 | 0.0166 | ±0.0007 |
| 43.3 | 10.46 | 0.0268 | ±0.0004 |
| 45.9 | 11.09 | 0.0652 | ±0.0014 |
| 57.5 | 13.90 | 0.0307 | ±0.0005 |
| 87.2 | 21.09 | 0.0159 | ±0.0003 |
| 96.2 | 23.27 | 0.0166 | ±0.0003 |

## Ordering F3-9

The phonons are the learned potential's, from a supercell of 416 atoms. In each of 40 shells of Q, 0.25 1/Å thick, 100 vectors were drawn at random. The table gives S(Q, E) in thousandths of fm² per meV and atom, averaged over ranges of Q in 1/Å. Empty rows are skipped. Below the optical modes the scattering comes from few of the vectors, and is the least sure. Warming fills the low modes, but its thermal factor also weakens every one-phonon line, so the warm spectrum can lie under the cold one at high energies.

| Energy (meV) | 20 K, Q 0 to 2 | 20 K, Q 2 to 4 | 20 K, Q 4 to 6 | 20 K, Q 6 to 8 | 20 K, Q 8 to 10 | 300 K, Q 2 to 10 |
| --- | --- | --- | --- | --- | --- | --- |
| 0.0 to 2.6 | 0.8 | 12.3 | 33.6 | 61.7 | 87.3 | 207.5 |
| 2.6 to 5.3 | 4.9 | 46.9 | 129.1 | 210.7 | 297.9 | 432.9 |
| 5.3 to 7.9 | 6.0 | 50.2 | 141.6 | 224.2 | 343.8 | 363.4 |
| 7.9 to 10.5 | 6.7 | 52.2 | 149.5 | 229.6 | 347.6 | 278.7 |
| 10.5 to 13.2 | 6.9 | 51.1 | 141.6 | 219.9 | 328.8 | 214.0 |
| 13.2 to 15.8 | 6.2 | 45.3 | 120.9 | 193.7 | 287.8 | 161.1 |
| 15.8 to 18.4 | 5.6 | 38.9 | 102.3 | 165.5 | 250.5 | 122.9 |
| 18.4 to 21.1 | 4.7 | 32.8 | 84.8 | 140.0 | 198.4 | 88.8 |
| 21.1 to 23.7 | 3.0 | 21.0 | 53.2 | 90.5 | 126.0 | 54.1 |
| 23.7 to 26.3 | 2.5 | 16.1 | 40.5 | 69.7 | 97.4 | 40.2 |
| 26.3 to 28.9 | 1.3 | 8.9 | 22.8 | 39.0 | 54.1 | 22.4 |
| 28.9 to 31.6 | 0.8 | 4.6 | 11.9 | 21.1 | 28.7 | 11.4 |
| 31.6 to 34.2 | 0.3 | 1.7 | 3.6 | 7.5 | 11.2 | 4.5 |
| 34.2 to 36.8 | 0.4 | 2.1 | 5.9 | 9.5 | 13.2 | 5.6 |
| 36.8 to 39.5 | 0.0 | 0.2 | 0.5 | 0.6 | 0.9 | 0.4 |
| 39.5 to 42.1 | 0.2 | 1.2 | 3.0 | 5.7 | 7.8 | 3.0 |
| 42.1 to 44.7 | 1.5 | 10.4 | 24.7 | 43.9 | 59.1 | 17.9 |
| 44.7 to 47.4 | 2.4 | 13.2 | 33.7 | 59.2 | 79.1 | 22.3 |
| 47.4 to 50.0 | 1.4 | 8.7 | 20.8 | 38.2 | 51.6 | 14.7 |
| 50.0 to 52.6 | 0.3 | 1.4 | 3.6 | 6.1 | 8.7 | 2.2 |
| 52.6 to 55.3 | 0.5 | 3.8 | 9.4 | 17.3 | 21.9 | 6.4 |
| 55.3 to 57.9 | 0.9 | 5.6 | 14.5 | 24.0 | 33.2 | 9.2 |
| 57.9 to 60.5 | 0.3 | 1.8 | 4.3 | 7.0 | 11.4 | 2.9 |
| 84.2 to 86.8 | 0.1 | 0.7 | 1.9 | 3.1 | 4.9 | 1.3 |
| 86.8 to 89.5 | 0.3 | 2.7 | 6.1 | 12.1 | 16.0 | 4.7 |
| 89.5 to 92.1 | 0.1 | 0.7 | 1.6 | 2.8 | 4.0 | 1.2 |
| 92.1 to 94.7 | 0.3 | 2.3 | 5.1 | 9.8 | 13.6 | 3.9 |
| 94.7 to 97.4 | 0.2 | 1.8 | 4.3 | 8.0 | 10.9 | 3.2 |
| 97.4 to 100.0 | 0.5 | 4.5 | 9.5 | 18.0 | 23.6 | 7.0 |
| 100.0 to 102.6 | 0.3 | 2.1 | 4.6 | 8.5 | 12.1 | 3.4 |
| 102.6 to 105.3 | 0.5 | 2.1 | 5.0 | 9.9 | 13.1 | 3.4 |
| 105.3 to 107.9 | 1.0 | 5.0 | 10.3 | 21.7 | 28.6 | 7.5 |
| 107.9 to 110.5 | 0.2 | 0.7 | 1.5 | 3.3 | 4.0 | 1.2 |

These are the peaks of the mean spectrum at 20 K. A peak is a bin, 1.32 meV wide, that stands over three combined standard errors above the dip between it and any higher one. The search starts after the first bin that lies wholly above 0.1 THz, and at most the ten highest are listed.

| Energy (meV) | THz | S (fm² per meV and atom) | Standard error of S over ten batches of directions |
| --- | --- | --- | --- |
| 9.9 | 2.39 | 0.1960 | ±0.0027 |
| 25.7 | 6.20 | 0.0582 | ±0.0006 |
| 29.6 | 7.16 | 0.0247 | ±0.0005 |
| 34.9 | 8.43 | 0.0118 | ±0.0003 |
| 44.1 | 10.66 | 0.0542 | ±0.0010 |
| 46.7 | 11.29 | 0.0509 | ±0.0006 |
| 57.2 | 13.84 | 0.0194 | ±0.0004 |
| 87.5 | 21.16 | 0.0122 | ±0.0002 |
| 98.0 | 23.70 | 0.0177 | ±0.0002 |
| 105.9 | 25.61 | 0.0166 | ±0.0004 |

## Limits

As a test, six supercells were drawn from the harmonic phonons' own distribution of displacements, with zero-point motion. This is the rms force that the harmonic constants miss in them, as a share of the whole, at the first of 100, 300 and 600 K where it passes 40%. A large share need not shift an element's mean frequency much.

| T (K) | All atoms of ordering F3-1 | O | F | K | Ca | Se | Pb |
| --- | --- | --- | --- | --- | --- | --- | --- |
| 300 | 36% | 39% | 31% | 43% | 28% | 33% | 35% |
| 600 | 51% | 54% | 53% | 59% | 33% | 46% | 43% |

| T (K) | All atoms of ordering F3-9 | O | F | K | Ca | Se | Pb |
| --- | --- | --- | --- | --- | --- | --- | --- |
| 300 | 47% | 51% | 41% | 58% | 30% | 42% | 40% |

The bars cover the sampling alone. Incoherent scattering, absorption, scattering by several phonons and the modes' widths are left out, as is which Q and E an instrument can reach. In ordering F3-1 51% of the rms force at 600 K isn't harmonic, so its values at that temperature and above are rough. For K in ordering F3-1 43% of the rms force isn't harmonic at 300 K, so that element's motion is rough from there. In ordering F3-9 47% of the rms force at 300 K isn't harmonic, so its values at that temperature and above are rough. No separate long-range electric term is added to the phonons, so the splitting of longitudinal from transverse optical modes is missing at Γ and rough near it.

Further known sources of error: a numerical error that none of the above covers.
